# Raman spectra of a single crystal: TlPd2Cl5, polymorph S1

The nominal charges in TlPd2Cl5 are Tl +1, Pd +2 and Cl -1.

The state of this polymorph that was run is S3.

The modes are from r²SCAN+rVV10, and the response to a field from r²SCAN, in our DFT code.

A single crystal shows a mode's Raman tensor entry by entry. With the laser polarised along i and the analyser along j, a line's area goes as the square of the entry ij, summed over a degenerate mode's partners, times (ν₀ − ν)⁴ (n + 1)/ν, as in a powder. The tensors are those calculated for the Raman spectrum, in the Cartesian axes of the relaxed cell, and are printed in its log.

The largest area is that of the mode at 31 cm⁻¹ (Ag) in the geometry xx, where the squared entry is 1.5003 Å⁴/amu. With that as 100, at 532 nm and 300 K, the areas are:

| cm⁻¹ | Symmetry | xx | yy | zz | yz | xz | xy |
| --- | --- | --- | --- | --- | --- | --- | --- |
| 28.8 | Ag | 7.5 | 15.0 | 0.0 | 0.2 | 0.0 | 0.2 |
| 31.2 | Ag | 100.0 | 1.2 | 12.7 | 0.9 | 34.1 | 3.9 |
| 38.6 | Ag | 9.8 | 10.2 | 1.7 | 0.7 | 0.1 | 4.7 |
| 52.6 | Ag | 23.5 | 5.4 | 14.5 | 17.1 | 0.6 | 0.0 |
| 55.8 | Ag | 86.9 | 1.2 | 3.7 | 1.8 | 13.5 | 20.6 |
| 73.5 | Ag | 0.3 | 0.0 | 2.6 | 19.7 | 16.3 | 1.7 |
| 84.6 | Ag | 24.2 | 20.1 | 6.0 | 2.0 | 11.0 | 4.3 |
| 89.6 | Ag | 0.0 | 3.0 | 1.0 | 5.9 | 2.2 | 10.6 |
| 98.1 | Ag | 5.7 | 7.5 | 30.3 | 9.5 | 10.1 | 2.5 |
| 111.0 | Ag | 53.6 | 0.4 | 42.5 | 1.3 | 0.4 | 0.0 |
| 127.4 | Ag | 1.8 | 31.9 | 0.6 | 4.5 | 1.0 | 0.1 |
| 133.6 | Ag | 29.8 | 0.3 | 38.4 | 10.4 | 0.0 | 0.5 |
| 145.6 | Ag | 8.8 | 2.4 | 0.3 | 0.2 | 0.7 | 1.8 |
| 169.8 | Ag | 10.8 | 0.5 | 6.2 | 0.6 | 9.0 | 0.3 |
| 183.1 | Ag | 13.9 | 0.1 | 17.9 | 3.1 | 0.6 | 0.1 |
| 198.7 | Ag | 5.2 | 12.0 | 13.2 | 0.0 | 0.0 | 3.5 |
| 262.3 | Ag | 6.9 | 0.1 | 14.4 | 5.5 | 1.3 | 0.0 |
| 268.8 | Ag | 9.9 | 2.8 | 18.0 | 6.5 | 5.0 | 1.8 |
| 285.3 | Ag | 35.0 | 58.5 | 75.8 | 9.3 | 0.7 | 0.4 |
| 307.6 | Ag | 20.4 | 0.3 | 4.8 | 5.4 | 13.5 | 5.1 |
| 313.2 | Ag | 1.5 | 14.0 | 12.9 | 0.0 | 15.1 | 3.2 |
| 319.0 | Ag | 1.4 | 0.6 | 23.6 | 0.2 | 1.9 | 0.2 |
| 331.3 | Ag | 54.2 | 4.8 | 19.8 | 1.9 | 0.4 | 1.9 |
| 338.1 | Ag | 32.8 | 8.6 | 48.5 | 1.6 | 6.4 | 1.0 |

The Raman tensors are static ones, which hold for a laser well below the crystal's electronic transitions. On its k-mesh, r²SCAN+rVV10 gives a gap of 1.10 eV and a smallest direct gap of 1.13 eV. The r²SCAN run for the field gives a gap of 1.10 eV on its own mesh. HSE06 gives 2.38 eV, on the mesh of its run in a field. The laser's 2.33 eV lies within the range of these gaps, so the light may be absorbed, and the scattering may be resonant or nearly so.

These gaps are only a guide to where absorption starts, since semilocal functionals tend to make gaps too small, a k-mesh can miss the band edges, and excitons are left out. The modes' frequencies and symmetries don't depend on the laser, but the strengths are those of scattering far from resonance, and a spectrum measured with this laser may have different ones.

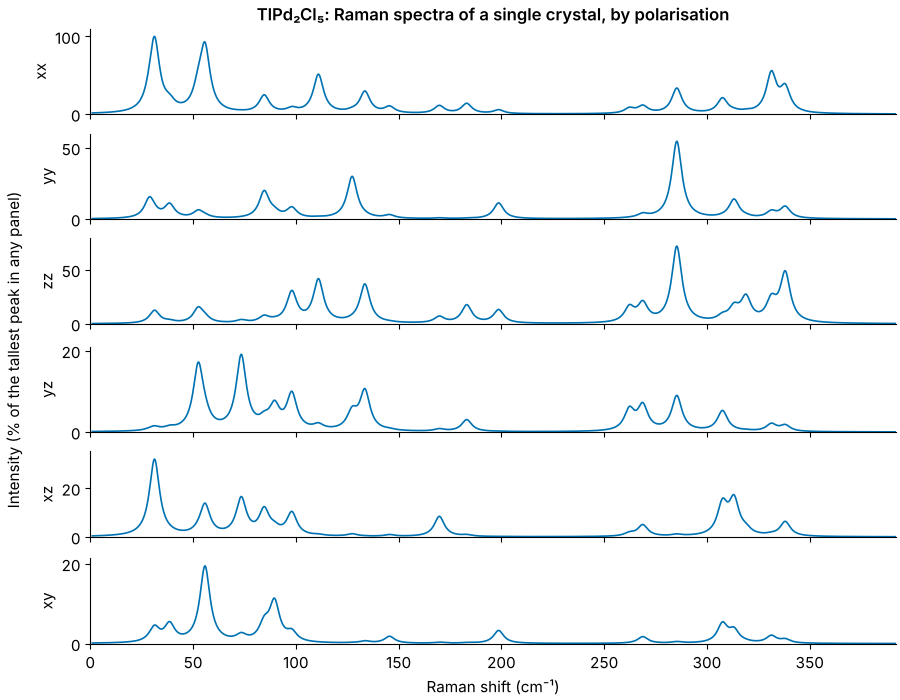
The Raman spectra of a single crystal of polymorph S1 of TlPd2Cl5 at 532 nm and 300 K, with resonance left out. Each panel's two letters are the Cartesian axes along which the incoming and the scattered light are polarised, and each has its own scale. Lines are drawn 6 cm⁻¹ wide.
